# Infrared spectrum and reflectivity: Mg5Sb4S2O9, polymorph S1

The nominal charges in Mg5Sb4S2O9 are Mg +2, Sb +3, S -2 and O -2.

## The lines

A vibration absorbs infrared light if it moves charge. Its dipole p is the sum over the atoms of the Born charge times the mass-weighted eigenvector over the root of the mass. The modes are from r²SCAN+rVV10 and the Born charges from r²SCAN, both in our DFT code. A line's strength, averaged over directions, is 974.88 |p|² in km/mol of cells, with p in e/√amu. For the strongest, at 471 cm⁻¹ (Au), that is 974.88 × 2.04248 = 1991.2 km/mol, or 995.6 for each of the cell's 2 formula units.

| cm⁻¹ | µm | Symmetry | Strength (km/mol per formula unit) | Share of all (%) | Share along x, y, z (%) | Kinetic energy and motion |
| --- | --- | --- | --- | --- | --- | --- |
| 46.4 | 215.4 | Au | 3.96 | 0.0 | 87 11 3 | Sb 73% |
| 69.4 | 144.1 | Au | 29.5 | 0.2 | 86 8 5 | Sb 65%, Mg 16% |
| 75.1 | 133.1 | Au | 15.7 | 0.1 | 15 12 73 | Sb 73% |
| 87.4 | 114.4 | Au | 22.1 | 0.2 | 0 5 95 | Sb 73% |
| 96.5 | 103.6 | Au | 26.0 | 0.2 | 12 55 34 | Sb 77% |
| 105.0 | 95.3 | Au | 26.6 | 0.2 | 69 16 15 | S 57%, Sb 34% |
| 115.4 | 86.7 | Au | 32.5 | 0.3 | 31 68 1 | Sb 58%, O 25% |
| 119.6 | 83.6 | Au | 57.3 | 0.5 | 9 73 18 | Sb 63%, S 24% |
| 123.9 | 80.7 | Au | 3.61 | 0.0 | 6 1 93 | Sb 70% |
| 136.0 | 73.6 | Au | 22.4 | 0.2 | 9 18 73 | Sb 54%, O 21%, Mg 20% |
| 146.2 | 68.4 | Au | 46.6 | 0.4 | 86 6 8 | Sb 33%, S 31%, Mg 28% |
| 154.7 | 64.6 | Au | 59.3 | 0.5 | 40 4 56 | Mg 43%, O 20%, S 19% |
| 164.6 | 60.8 | Au | 30.0 | 0.2 | 14 2 85 | Mg 33%, O 27%, Sb 27% |
| 168.3 | 59.4 | Au | 31.0 | 0.3 | 1 30 70 | S 45%, Sb 24%, O 23% |
| 182.6 | 54.8 | Au | 133 | 1.1 | 1 98 1 | Mg 33%, O 29%, Sb 20% |
| 188.2 | 53.1 | Au | 94.6 | 0.8 | 47 15 38 | Mg 35%, O 30%, S 22% |
| 195.6 | 51.1 | Au | 260 | 2.1 | 3 74 23 | Mg 46%, O 43% |
| 204.2 | 49.0 | Au | 152 | 1.2 | 9 72 19 | O 38%, Mg 36%, S 20% |
| 223.1 | 44.8 | Au | 136 | 1.1 | 20 63 16 | Mg 45%, O 39% |
| 231.0 | 43.3 | Au | 199 | 1.6 | 30 27 43 | Mg 61%, O 24% |
| 238.1 | 42.0 | Au | 183 | 1.5 | 88 10 1 | Mg 42%, O 27%, S 19% |
| 247.7 | 40.4 | Au | 68.9 | 0.6 | 3 95 2 | Mg 49%, O 36% |
| 259.3 | 38.6 | Au | 103 | 0.8 | 23 77 0 | Mg 43%, O 29%, S 24% |
| 260.6 | 38.4 | Au | 80.5 | 0.7 | 14 16 70 | O 42%, Mg 31%, S 15% |
| 266.9 | 37.5 | Au | 102 | 0.8 | 1 80 19 | Mg 47%, O 36% |
| 273.5 | 36.6 | Au | 58.1 | 0.5 | 31 0 69 | Mg 49%, O 40% |
| 288.0 | 34.7 | Au | 94.8 | 0.8 | 46 29 25 | Mg 52%, O 45% |
| 291.5 | 34.3 | Au | 31.6 | 0.3 | 24 76 0 | O 41%, Mg 40% |
| 297.6 | 33.6 | Au | 344 | 2.8 | 44 56 0 | Mg 45%, O 29%, S 20% |
| 320.8 | 31.2 | Au | 344 | 2.8 | 88 3 9 | O 34%, Mg 31%, S 27% |
| 328.1 | 30.5 | Au | 55.1 | 0.4 | 0 82 18 | Mg 42%, O 30%, S 22% |
| 338.4 | 29.6 | Au | 83.4 | 0.7 | 59 4 37 | O 51%, Mg 40% |
| 339.4 | 29.5 | Au | 75.7 | 0.6 | 13 10 77 | O 54%, Mg 31% |
| 346.7 | 28.8 | Au | 16.0 | 0.1 | 4 23 73 | Mg 59%, O 23%; stretches Mg–O |
| 350.5 | 28.5 | Au | 92.6 | 0.8 | 1 14 85 | O 37%, Mg 32%, S 22% |
| 360.8 | 27.7 | Au | 172 | 1.4 | 3 91 6 | Mg 39%, O 30%, S 19% |
| 373.0 | 26.8 | Au | 59.5 | 0.5 | 99 0 1 | Mg 51%, O 43%; stretches Mg–O |
| 381.5 | 26.2 | Au | 350 | 2.9 | 58 38 4 | O 47%, Mg 43%; stretches Mg–O |
| 397.3 | 25.2 | Au | 84.2 | 0.7 | 44 44 12 | O 44%, Mg 39%; stretches Mg–O |
| 405.5 | 24.7 | Au | 78.2 | 0.6 | 12 12 75 | O 51%, Mg 40%; stretches Mg–O |
| 423.4 | 23.6 | Au | 150 | 1.2 | 0 1 99 | O 61%, Mg 33%; stretches Mg–O |
| 431.9 | 23.2 | Au | 547 | 4.5 | 0 18 82 | O 54%, Mg 42%; stretches Mg–O |
| 445.7 | 22.4 | Au | 608 | 5.0 | 41 47 12 | O 55%, Mg 36%; stretches Mg–O |
| 455.1 | 22.0 | Au | 151 | 1.2 | 72 2 26 | Mg 68%, O 29%; stretches Mg–O |
| 460.6 | 21.7 | Au | 89.0 | 0.7 | 33 54 13 | O 75%, Mg 22%; stretches Mg–O |
| 471.3 | 21.2 | Au | 996 | 8.1 | 2 49 49 | O 66%, Mg 32%; stretches Mg–O |
| 472.3 | 21.2 | Au | 623 | 5.1 | 60 38 2 | O 62%, Mg 36%; stretches Mg–O |
| 508.9 | 19.7 | Au | 161 | 1.3 | 14 77 9 | O 73%, Mg 26%; stretches Mg–O |
| 522.7 | 19.1 | Au | 439 | 3.6 | 85 5 10 | O 67%, Mg 28%; stretches Mg–O |
| 533.3 | 18.8 | Au | 407 | 3.3 | 49 0 50 | O 67%, Mg 32%; stretches Mg–O |
| 548.6 | 18.2 | Au | 276 | 2.3 | 7 4 90 | O 55%, Mg 43%; stretches Mg–O |
| 556.7 | 18.0 | Au | 493 | 4.0 | 46 51 3 | O 83%; stretches Sb–O and Mg–O |
| 592.0 | 16.9 | Au | 562 | 4.6 | 0 43 57 | O 86%; stretches Sb–O |
| 617.4 | 16.2 | Au | 167 | 1.4 | 73 22 5 | O 89%; stretches Sb–O and Mg–O |
| 641.5 | 15.6 | Au | 569 | 4.6 | 35 53 12 | O 90%; stretches Sb–O and Mg–O |
| 667.9 | 15.0 | Au | 718 | 5.9 | 51 1 48 | O 90%; stretches Sb–O and Mg–O |
| 688.0 | 14.5 | Au | 309 | 2.5 | 10 87 2 | O 94%; stretches Sb–O |
| 695.9 | 14.4 | Au | 150 | 1.2 | 0 71 29 | O 93%; stretches Sb–O |
| 710.8 | 14.1 | Au | 852 | 6.9 | 11 35 54 | O 92%; stretches Sb–O and Mg–O |
| 735.6 | 13.6 | Au | 146 | 1.2 | 21 73 6 | O 93%; stretches Sb–O and Mg–O |

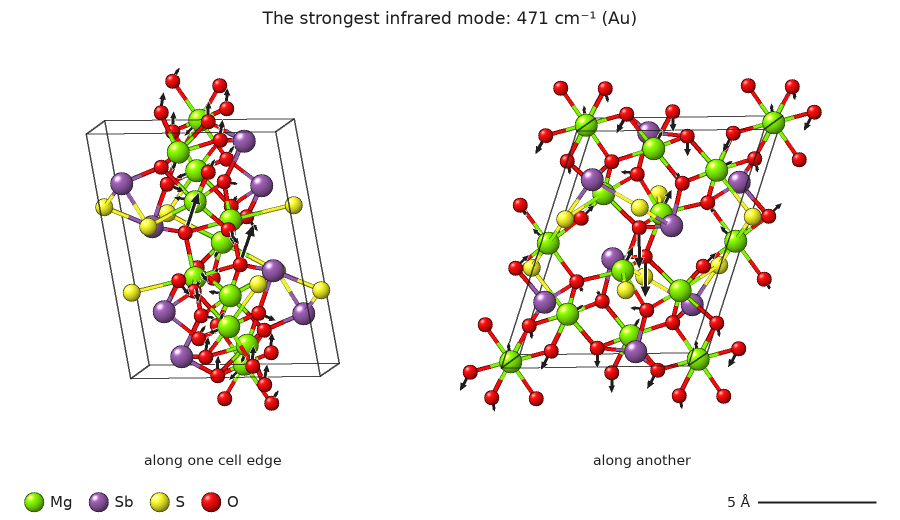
The strongest infrared mode of polymorph S1 of Mg5Sb4S2O9, at 471 cm⁻¹ (Au). Its kinetic energy and motion: O 66%, Mg 32%; stretches Mg–O. The arrows give the atoms' displacements, much enlarged and seen along two edges of the cell. Those under 15% of the largest are left out.

## The spectrum

A line's oscillator tensor is S(αβ) = 4π(e²/4πε₀) p(α) p(β)/V, with e²/4πε₀ = 14.400 eV Å and V = 646.14 Å³, times 521.47² to put it in cm⁻². With ε∞, from the permittivity's run, in the last row:

| cm⁻¹ | S xx | yy | zz | yz | xz | xy |
| --- | --- | --- | --- | --- | --- | --- |
| 46.4 | 536 | 65 | 16 | 33 | 94 | 187 |
| 69.4 | 3989 | 373 | 252 | 306 | -1002 | -1220 |
| 75.1 | 371 | 305 | 1785 | -737 | 813 | -336 |
| 87.4 | 1 | 177 | 3268 | 760 | -41 | -9 |
| 96.5 | 486 | 2216 | 1362 | -1737 | 814 | -1038 |
| 105.0 | 2880 | 666 | 607 | 636 | -1322 | -1384 |
| 115.4 | 1573 | 3463 | 49 | 412 | 278 | 2334 |
| 119.6 | 805 | 6512 | 1640 | -3268 | -1149 | 2290 |
| 123.9 | 33 | 5 | 526 | -53 | 132 | -13 |
| 136.0 | 324 | 616 | 2563 | -1256 | -911 | 447 |
| 146.2 | 6265 | 455 | 561 | -505 | -1875 | 1688 |
| 154.7 | 3682 | 401 | 5187 | -1442 | 4370 | -1215 |
| 164.6 | 636 | 90 | 3968 | 599 | 1589 | 240 |
| 168.3 | 40 | 1431 | 3376 | 2198 | 367 | 239 |
| 182.6 | 110 | 20472 | 224 | 2144 | -157 | -1499 |
| 188.2 | 6900 | 2219 | 5666 | -3546 | 6253 | -3913 |
| 195.6 | 1373 | 29860 | 9322 | -16684 | -3578 | 6403 |
| 204.2 | 2123 | 17110 | 4494 | -8769 | 3089 | -6027 |
| 223.1 | 4370 | 13523 | 3427 | -6807 | 3870 | -7688 |
| 231.0 | 9440 | 8243 | 13387 | 10505 | 11241 | 8821 |
| 238.1 | 25336 | 2969 | 325 | 983 | -2870 | -8673 |
| 247.7 | 284 | 10278 | 203 | 1445 | 240 | 1708 |
| 259.3 | 3645 | 12360 | 54 | 820 | -445 | -6713 |
| 260.6 | 1707 | 2059 | 8804 | 4257 | 3877 | 1875 |
| 266.9 | 149 | 12694 | 3054 | -6226 | -675 | 1376 |
| 273.5 | 2806 | 42 | 6226 | -512 | -4180 | 344 |
| 288.0 | 6791 | 4267 | 3748 | -3999 | 5045 | -5383 |
| 291.5 | 1165 | 3749 | 22 | 285 | 159 | 2090 |
| 297.6 | 23848 | 29812 | 7 | -464 | -415 | 26664 |
| 320.8 | 47298 | 1837 | 4618 | 2913 | 14779 | 9322 |
| 328.1 | 34 | 7029 | 1547 | -3297 | 231 | -492 |
| 338.4 | 7708 | 517 | 4809 | -1577 | 6088 | -1996 |
| 339.4 | 1580 | 1126 | 9113 | 3204 | -3794 | -1334 |
| 346.7 | 91 | 572 | 1833 | 1024 | 409 | 228 |
| 350.5 | 151 | 1967 | 12345 | 4927 | -1367 | -546 |
| 360.8 | 830 | 24399 | 1692 | -6426 | -1185 | 4500 |
| 373.0 | 9204 | 1 | 93 | 9 | -926 | -85 |
| 381.5 | 31704 | 20534 | 2425 | 7057 | 8769 | 25515 |
| 397.3 | 5795 | 5726 | 1629 | -3054 | 3072 | -5760 |
| 405.5 | 1520 | 1483 | 9217 | -3697 | -3744 | 1502 |
| 423.4 | 63 | 209 | 23182 | 2201 | 1204 | 114 |
| 431.9 | 44 | 15242 | 70109 | -32690 | -1749 | 816 |
| 445.7 | 39068 | 44491 | 11396 | -22517 | 21100 | -41691 |
| 455.1 | 16929 | 478 | 6113 | -1709 | 10173 | -2845 |
| 460.6 | 4537 | 7517 | 1853 | -3732 | -2900 | 5840 |
| 471.3 | 3293 | 76024 | 76226 | 76125 | -15844 | -15823 |
| 472.3 | 58016 | 37197 | 2164 | -8971 | -11203 | 46454 |
| 508.9 | 3449 | 19401 | 2322 | 6712 | -2830 | -8180 |
| 522.7 | 58538 | 3247 | 6733 | 4676 | -19854 | -13787 |
| 533.3 | 31261 | 253 | 32044 | -2846 | 31650 | -2811 |
| 548.6 | 2856 | 1568 | 38754 | -7795 | -10520 | 2116 |
| 556.7 | 35228 | 39535 | 2242 | 9414 | 8887 | 37319 |
| 592.0 | 10 | 38149 | 49690 | -43539 | 704 | -616 |
| 617.4 | 19062 | 5797 | 1194 | 2630 | -4770 | -10512 |
| 641.5 | 31263 | 47180 | 10417 | -22169 | 18046 | -38405 |
| 667.9 | 57651 | 916 | 53608 | -7009 | -55592 | 7268 |
| 688.0 | 4986 | 42127 | 1180 | 7049 | 2425 | 14493 |
| 695.9 | 107 | 16572 | 6773 | 10594 | 850 | 1330 |
| 710.8 | 14709 | 46334 | 72103 | 57800 | -32567 | -26107 |
| 735.6 | 4729 | 16647 | 1359 | 4756 | 2535 | 8873 |
| ε∞ | 4.322 | 4.174 | 4.073 | -0.236 | 0.109 | 0.011 |

Each line is a damped oscillator, which adds S/(ω₀² − ω² − iγω) to ε∞. A harmonic calculation gives no γ, so for drawing and tabulating the curves it is set to 3 cm⁻¹ plus 2% of ω₀, which is a setting and not a result. The peaks' heights rest on that, and their areas don't. With the complex index N = √ε, the reflectivity at normal incidence is |(N − 1)/(N + 1)|² and the absorption coefficient is 4πω Im N, with ω in cm⁻¹. Where a line is strong enough for its longitudinal frequency to lie well above it compared with the damping, the real part of the permittivity along its polarisation is negative over much of the range between the two, so light of that polarisation is strongly reflected there (a reststrahlen band), with a peak reflectivity that depends on the assumed damping. The permittivity has off-diagonal entries, which mix the polarisations, so these curves from its diagonal are approximate.

| cm⁻¹ | ε xx (real, imaginary) | ε yy (real, imaginary) | ε zz (real, imaginary) | Reflectivity along x, y, z (%) | Mean absorption (cm⁻¹) |
| --- | --- | --- | --- | --- | --- |
| 8 | 10.17, 0.02 | 10.90, 0.01 | 9.12, 0.01 | 27.3 28.6 25.3 | 0.191 |
| 16 | 10.26, 0.04 | 10.95, 0.02 | 9.17, 0.02 | 27.5 28.7 25.3 | 0.810 |
| 24 | 10.42, 0.06 | 11.02, 0.03 | 9.24, 0.03 | 27.8 28.8 25.5 | 2.04 |
| 32 | 10.72, 0.12 | 11.14, 0.05 | 9.36, 0.05 | 28.3 29.0 25.7 | 4.53 |
| 40 | 11.41, 0.36 | 11.33, 0.09 | 9.55, 0.08 | 29.5 29.4 26.1 | 13.3 |
| 48 | 9.58, 1.94 | 11.26, 0.30 | 9.75, 0.16 | 26.8 29.3 26.5 | 76.9 |
| 56 | 11.35, 0.53 | 11.67, 0.15 | 10.21, 0.19 | 29.4 29.9 27.4 | 30.3 |
| 64 | 14.33, 2.03 | 12.28, 0.34 | 11.12, 0.47 | 34.2 30.9 29.0 | 104 |
| 72 | 3.91, 5.83 | 11.90, 0.99 | 12.50, 2.45 | 26.3 30.4 31.8 | 523 |
| 80 | 7.18, 0.88 | 12.13, 0.51 | 9.63, 1.82 | 21.1 30.7 26.8 | 177 |
| 88 | 9.07, 0.51 | 13.27, 1.04 | 7.23, 7.91 | 25.2 32.5 32.3 | 571 |
| 96 | 10.45, 1.63 | 13.87, 4.95 | 7.61, 3.58 | 28.2 35.1 24.9 | 618 |
| 104 | 11.07, 5.15 | 13.04, 2.27 | 7.75, 1.67 | 31.9 32.5 22.9 | 595 |
| 112 | 9.05, 1.96 | 16.24, 3.73 | 8.63, 0.80 | 25.8 37.1 24.3 | 432 |
| 120 | 7.52, 2.26 | 7.20, 11.56 | 8.60, 3.13 | 23.0 38.8 26.0 | 1369 |
| 128 | 8.95, 0.70 | 7.84, 1.55 | 8.71, 1.13 | 25.0 23.0 24.6 | 313 |
| 136 | 10.55, 1.31 | 10.04, 1.51 | 8.91, 3.80 | 28.2 27.4 27.3 | 605 |
| 144 | 12.90, 5.21 | 11.46, 1.02 | 9.45, 1.53 | 34.1 29.7 26.3 | 670 |
| 152 | 7.99, 3.94 | 12.64, 1.03 | 11.61, 3.87 | 26.0 31.6 31.4 | 880 |
| 160 | 6.46, 1.74 | 14.26, 1.19 | 8.68, 3.34 | 20.0 33.9 26.4 | 706 |
| 168 | 7.84, 0.98 | 16.48, 2.92 | 6.14, 5.55 | 22.7 37.0 26.7 | 1103 |
| 176 | 9.49, 0.84 | 21.08, 4.81 | 7.33, 1.58 | 26.1 42.0 21.9 | 698 |
| 184 | 11.60, 2.68 | 12.26, 17.51 | 10.46, 3.02 | 30.6 46.4 29.1 | 2302 |
| 192 | 7.34, 3.34 | 18.04, 14.67 | 8.77, 5.90 | 24.0 45.5 30.1 | 2545 |
| 200 | 8.73, 1.85 | 2.39, 14.47 | 4.45, 4.58 | 25.1 45.7 22.7 | 3161 |
| 208 | 9.11, 1.58 | -1.98, 8.22 | 4.21, 2.54 | 25.7 44.9 16.1 | 2735 |
| 216 | 11.58, 1.70 | 5.68, 4.17 | 7.06, 1.59 | 30.1 22.9 21.3 | 1243 |
| 224 | 12.69, 4.96 | 4.58, 10.04 | 8.19, 4.11 | 33.7 36.6 26.6 | 2981 |
| 232 | 12.11, 9.68 | 3.16, 7.21 | 3.74, 7.86 | 37.9 30.8 32.1 | 4289 |
| 240 | 0.85, 12.37 | 5.01, 4.39 | 3.78, 1.85 | 44.5 22.6 13.2 | 3793 |
| 248 | 3.30, 2.87 | 5.74, 7.26 | 5.95, 1.25 | 15.7 30.4 18.2 | 2401 |
| 256 | 6.58, 2.62 | 7.66, 6.43 | 8.03, 2.58 | 21.5 29.8 24.3 | 2180 |
| 264 | 6.06, 2.31 | 3.87, 7.90 | 5.17, 4.15 | 19.8 32.1 22.2 | 3189 |
| 272 | 8.00, 2.32 | 1.49, 3.90 | 5.02, 3.75 | 24.0 21.2 20.9 | 2681 |
| 280 | 9.33, 2.17 | 5.34, 2.41 | 4.37, 1.68 | 26.5 18.3 14.4 | 1475 |
| 288 | 10.81, 5.28 | 8.03, 5.28 | 5.03, 2.09 | 31.7 28.2 17.0 | 2568 |
| 296 | 9.85, 9.67 | 6.17, 11.62 | 5.28, 0.82 | 36.6 39.0 15.8 | 4280 |
| 304 | 5.11, 4.59 | -1.08, 4.46 | 6.32, 0.61 | 23.3 35.7 18.7 | 3492 |
| 312 | 9.99, 4.72 | 2.26, 1.81 | 7.35, 0.85 | 30.0 9.6 21.5 | 1891 |
| 320 | 7.44, 16.08 | 4.32, 2.09 | 7.86, 2.22 | 45.0 15.2 23.6 | 4221 |
| 328 | -0.91, 5.65 | 4.37, 3.24 | 7.85, 2.07 | 36.8 18.5 23.5 | 4009 |
| 336 | 2.65, 4.04 | 4.70, 1.82 | 8.96, 4.01 | 20.2 15.5 27.7 | 2972 |
| 344 | 2.22, 2.41 | 6.02, 1.79 | 6.25, 4.17 | 12.6 19.0 23.8 | 2711 |
| 352 | 4.24, 1.41 | 7.48, 2.90 | 4.35, 4.44 | 13.4 23.7 22.2 | 2687 |
| 360 | 6.01, 1.61 | 6.52, 7.30 | 4.79, 1.86 | 18.7 30.8 15.9 | 3047 |
| 368 | 7.92, 2.86 | 3.65, 3.33 | 5.88, 1.03 | 24.5 17.8 17.7 | 2338 |
| 376 | 7.72, 6.07 | 6.23, 3.59 | 7.05, 1.04 | 29.3 22.5 20.8 | 3014 |
| 384 | 1.64, 7.39 | 3.06, 5.02 | 7.57, 1.30 | 33.3 23.9 22.2 | 5063 |
| 392 | 2.62, 2.88 | 4.13, 2.37 | 8.78, 1.36 | 15.1 15.5 24.9 | 2608 |
| 400 | 3.27, 2.33 | 4.54, 2.23 | 9.97, 2.41 | 13.6 16.1 27.8 | 2511 |
| 408 | 4.26, 1.41 | 5.56, 1.51 | 9.86, 3.49 | 13.5 17.4 28.5 | 2054 |
| 416 | 5.58, 1.05 | 7.13, 1.43 | 12.40, 4.36 | 16.9 21.3 32.9 | 1913 |
| 424 | 6.98, 1.22 | 9.01, 2.39 | 12.64, 10.42 | 20.8 26.1 39.0 | 3538 |
| 432 | 8.73, 1.98 | 9.33, 5.16 | 4.87, 16.37 | 25.2 29.7 46.4 | 6552 |
| 440 | 10.85, 5.04 | 10.24, 6.51 | 0.60, 7.20 | 31.5 32.5 35.1 | 6524 |
| 448 | 6.15, 8.73 | 5.22, 9.34 | 2.57, 5.29 | 33.6 34.9 25.2 | 8347 |
| 456 | 4.91, 6.96 | 6.98, 6.05 | 4.75, 4.80 | 29.5 28.5 23.6 | 6508 |
| 464 | 6.15, 6.41 | 10.15, 9.92 | 7.45, 7.13 | 28.6 37.1 31.0 | 7360 |
| 472 | 2.84, 11.64 | 0.53, 20.15 | 0.53, 14.07 | 40.9 53.4 47.2 | 15569 |
| 480 | -1.33, 4.92 | -6.46, 7.56 | -3.43, 5.18 | 37.9 61.1 50.7 | 13777 |
| 488 | 1.23, 2.26 | -2.80, 3.13 | -0.72, 2.22 | 12.9 51.4 29.9 | 8026 |
| 496 | 3.32, 1.75 | -0.17, 2.17 | 1.22, 1.45 | 11.6 22.6 7.4 | 4422 |
| 504 | 5.22, 2.21 | 1.56, 2.96 | 2.70, 1.41 | 17.6 16.2 8.8 | 3871 |
| 512 | 6.92, 3.75 | 0.20, 3.28 | 3.76, 1.68 | 24.0 23.8 12.6 | 5049 |
| 520 | 7.12, 8.76 | 0.92, 1.86 | 4.99, 2.56 | 33.9 11.4 17.9 | 6015 |
| 528 | 1.25, 8.41 | 1.76, 1.36 | 5.46, 4.29 | 36.5 6.6 22.9 | 7179 |
| 536 | -0.84, 6.22 | 2.91, 1.25 | 3.00, 5.59 | 37.6 8.9 25.9 | 7947 |
| 544 | 0.51, 3.56 | 4.17, 1.87 | 3.25, 5.36 | 23.2 14.3 25.0 | 6650 |
| 552 | 1.75, 4.57 | 4.75, 4.17 | 0.01, 5.21 | 23.6 21.7 31.5 | 8677 |
| 560 | -1.08, 4.49 | 1.05, 4.68 | 0.42, 2.38 | 35.7 25.8 17.8 | 9512 |
| 568 | -0.58, 1.86 | 1.40, 2.09 | 1.88, 1.52 | 28.1 11.4 7.7 | 5685 |
| 576 | 0.60, 1.03 | 2.82, 1.66 | 3.26, 1.66 | 7.3 10.1 11.2 | 3538 |
| 584 | 1.51, 0.76 | 4.07, 2.65 | 4.52, 3.13 | 3.1 16.2 18.4 | 3982 |
| 592 | 2.27, 0.70 | 2.46, 4.88 | 2.13, 6.07 | 5.1 23.8 28.5 | 7246 |
| 600 | 3.00, 0.82 | 0.91, 2.56 | -0.20, 2.98 | 8.1 15.9 25.6 | 6143 |
| 608 | 3.77, 1.32 | 2.00, 1.53 | 0.88, 1.41 | 11.8 7.8 8.3 | 3738 |
| 616 | 3.68, 2.56 | 2.81, 1.63 | 1.81, 1.03 | 15.1 9.9 5.0 | 3796 |
| 624 | 2.99, 2.03 | 3.38, 1.62 | 2.52, 0.89 | 11.9 11.4 6.5 | 3302 |
| 632 | 3.92, 2.12 | 4.43, 2.46 | 3.27, 1.07 | 14.3 16.4 9.6 | 3642 |
| 640 | 3.63, 3.76 | 3.46, 4.97 | 3.60, 1.72 | 19.3 23.6 12.3 | 6630 |
| 648 | 2.31, 2.86 | 0.82, 3.25 | 3.66, 1.64 | 15.0 20.2 12.3 | 6439 |
| 656 | 3.40, 2.64 | 1.65, 1.65 | 4.63, 2.16 | 15.0 8.3 16.1 | 4799 |
| 664 | 3.51, 4.90 | 2.72, 1.34 | 4.66, 4.52 | 23.4 8.6 22.7 | 6886 |
| 672 | -0.20, 4.64 | 3.73, 1.62 | 1.25, 4.43 | 30.9 12.4 24.2 | 9180 |
| 680 | -0.13, 2.18 | 4.73, 2.85 | 1.49, 2.27 | 22.3 18.0 12.3 | 7091 |
| 688 | 0.56, 1.51 | 3.57, 5.15 | 2.62, 1.96 | 11.3 24.2 10.9 | 7087 |
| 696 | 1.07, 1.10 | 1.69, 4.51 | 3.41, 2.61 | 5.3 23.4 14.9 | 6997 |
| 704 | 1.60, 1.24 | 1.76, 4.11 | 3.80, 4.31 | 5.8 21.5 21.4 | 7704 |
| 712 | 1.22, 1.54 | 0.10, 4.68 | 0.42, 6.15 | 8.1 29.5 32.8 | 11397 |
| 720 | 1.10, 0.89 | -0.61, 2.56 | -1.38, 3.00 | 3.7 28.7 37.4 | 9640 |
| 728 | 1.46, 0.64 | 0.22, 1.83 | -0.57, 1.42 | 2.4 16.6 29.2 | 6658 |
| 736 | 1.55, 0.64 | 0.16, 1.92 | 0.10, 0.87 | 2.6 17.8 14.7 | 5591 |
| 744 | 1.62, 0.40 | 0.04, 1.10 | 0.56, 0.55 | 2.0 16.4 4.2 | 3800 |
| 752 | 1.83, 0.24 | 0.48, 0.60 | 0.94, 0.37 | 2.4 5.7 0.9 | 2081 |
| 760 | 2.01, 0.18 | 0.87, 0.39 | 1.24, 0.28 | 3.1 1.1 0.7 | 1246 |
| 768 | 2.16, 0.14 | 1.17, 0.28 | 1.47, 0.22 | 3.7 0.6 1.1 | 859 |
| 776 | 2.29, 0.11 | 1.40, 0.22 | 1.66, 0.18 | 4.2 0.9 1.7 | 647 |
| 784 | 2.40, 0.10 | 1.59, 0.18 | 1.82, 0.15 | 4.6 1.5 2.3 | 514 |
| 792 | 2.49, 0.08 | 1.75, 0.15 | 1.96, 0.13 | 5.0 2.0 2.8 | 424 |
| 800 | 2.58, 0.07 | 1.89, 0.13 | 2.07, 0.11 | 5.4 2.5 3.3 | 359 |
| 808 | 2.65, 0.07 | 2.01, 0.11 | 2.18, 0.10 | 5.7 3.0 3.7 | 310 |
| 816 | 2.72, 0.06 | 2.12, 0.10 | 2.27, 0.08 | 6.0 3.5 4.1 | 272 |
| 824 | 2.79, 0.05 | 2.21, 0.09 | 2.35, 0.08 | 6.3 3.9 4.5 | 242 |
| 832 | 2.84, 0.05 | 2.30, 0.08 | 2.43, 0.07 | 6.5 4.2 4.8 | 217 |
| 840 | 2.90, 0.05 | 2.38, 0.07 | 2.50, 0.06 | 6.8 4.6 5.1 | 197 |
| 848 | 2.95, 0.04 | 2.45, 0.06 | 2.56, 0.06 | 7.0 4.9 5.3 | 179 |
| 856 | 2.99, 0.04 | 2.51, 0.06 | 2.62, 0.05 | 7.2 5.1 5.6 | 165 |
| 864 | 3.04, 0.04 | 2.57, 0.05 | 2.67, 0.05 | 7.3 5.4 5.8 | 152 |
| 872 | 3.08, 0.03 | 2.63, 0.05 | 2.72, 0.04 | 7.5 5.6 6.0 | 141 |
| 880 | 3.12, 0.03 | 2.68, 0.05 | 2.77, 0.04 | 7.7 5.8 6.2 | 131 |

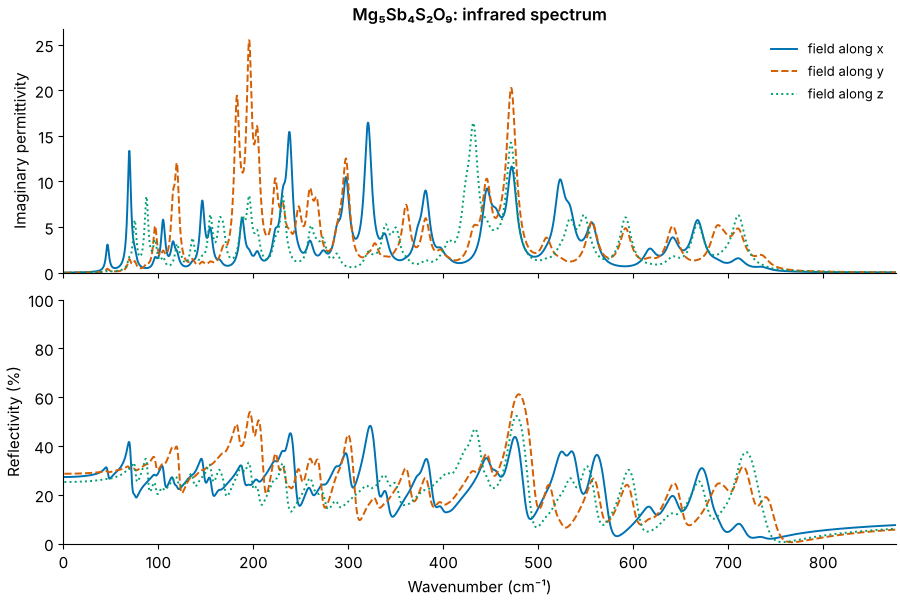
The imaginary permittivity (top) and the reflectivity at normal incidence (bottom) of polymorph S1 of Mg5Sb4S2O9, for light polarised along each Cartesian axis. Each line has an assumed width of 3 cm⁻¹ plus 2% of its frequency.

Without damping, the widest bands of negative permittivity are 557–574 cm⁻¹ along x; 473–496 cm⁻¹ along y; 711–733 cm⁻¹ along z.

## Error bars

The whole strength is 12269 ± 123 km/mol per formula unit. Worked out again, it changes by 122.2 with the Born charges raised by the program's estimate of their error.

The error bars are numerical, and rounded up. They leave out the functional's own error, which is usually the larger, and all effects of temperature.

## Limits

Widths are assumed. Overtones, combinations, free carriers and the shifts that a powder's grains cause are left out.
